# The vibrations of Ho2Re3H18

The nominal charges in Ho2Re3H18 are Ho +3, Re +4 and H -1. These are the harmonic vibrations of its low states, in a learned interatomic potential.

## S1, at 0.0 meV/atom

Harmonic phonons, in a supercell of 138 atoms: the mean frequency is 28.60 THz and the highest 61.44 THz.
At the few wave vectors tested for instability, no mode lies below 0.3i THz.
The zero-point energy is 177.4 meV/atom. The vibrational free energy is 159.1 meV/atom at 300 K and 33.8 at 900 K, with entropies of 1.38 and 3.34 k per atom.

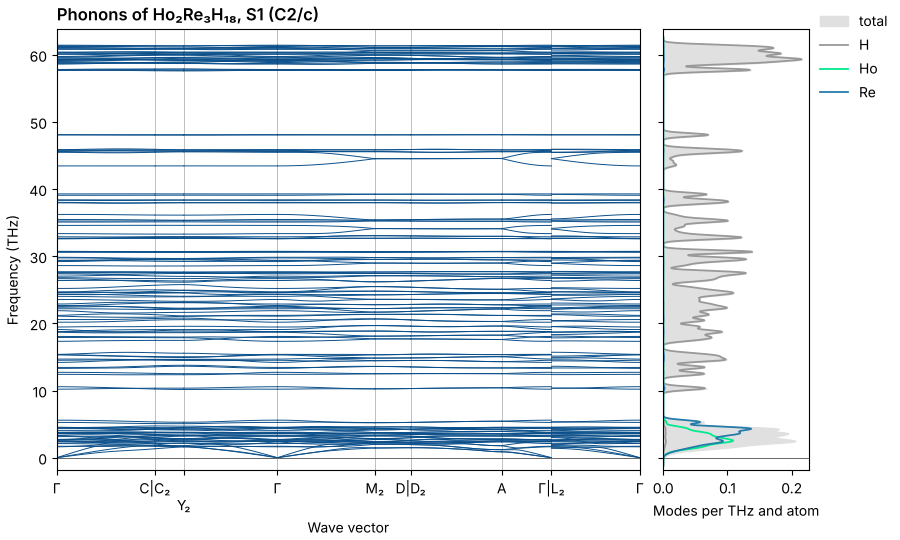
The phonon dispersion of S1, the lowest state, and its density of states by element, from finite displacements in a supercell of 1472 atoms in the learned potential, with no splitting of longitudinal and transverse optical modes at Γ. No branch is imaginary. The top tenth of the frequency range, which ends near 61.4 THz, is 99% H by kinetic energy, and the lowest 15% of the modes are 49% Re and 49% Ho.

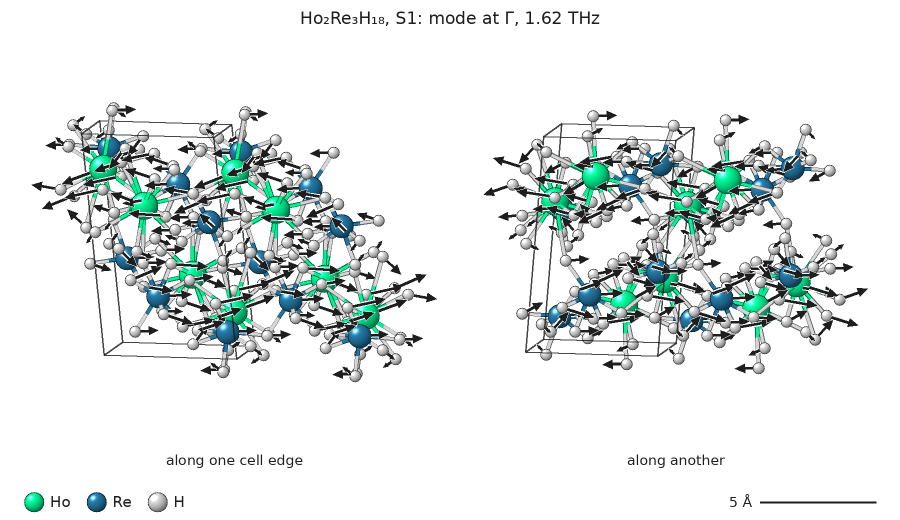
The lowest optical mode at Γ, in S1: 1.62 THz (54 cm⁻¹). By kinetic energy it is 54% Ho and 45% Re. The arrows give the atoms' displacements, much enlarged and seen along two edges of the cell. Those under 15% of the largest are left out.

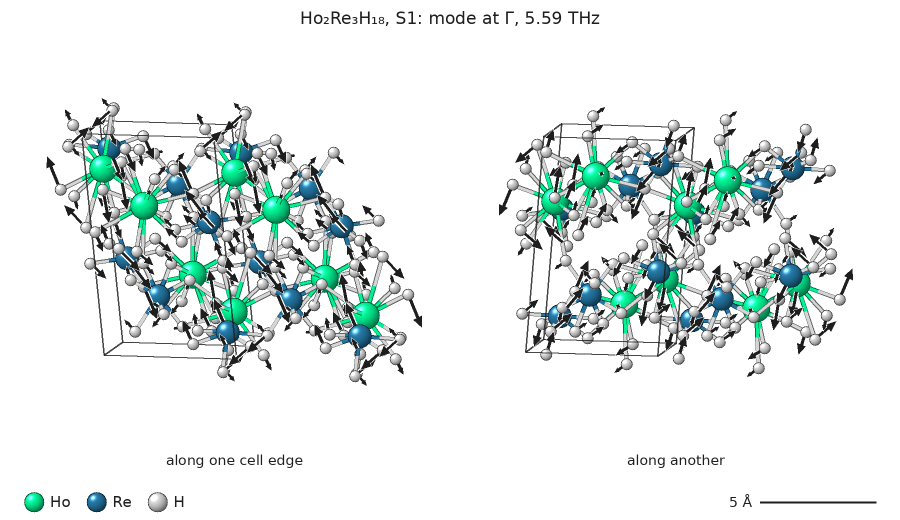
The mode at Γ in which Re carries most of the motion, in S1: 5.59 THz (186 cm⁻¹). By kinetic energy it is 97% Re. The arrows give the atoms' displacements, much enlarged and seen along two edges of the cell. Those under 15% of the largest are left out.

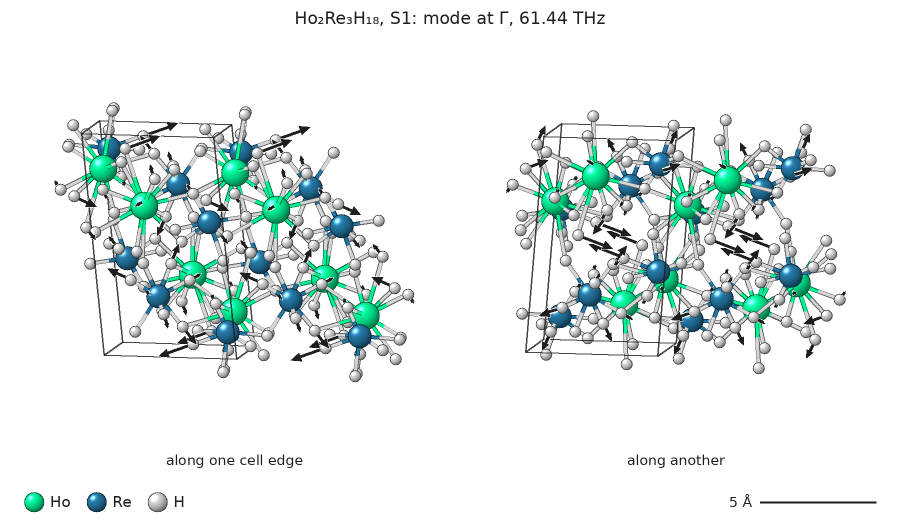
The highest mode at Γ, in S1: 61.44 THz (2049 cm⁻¹). By kinetic energy it is 100% H. The arrows give the atoms' displacements, much enlarged and seen along two edges of the cell. Those under 15% of the largest are left out.

## S2, at +4.1 meV/atom

Harmonic phonons, in a supercell of 138 atoms: the mean frequency is 28.64 THz and the highest 63.58 THz.
At the few wave vectors tested for instability, no mode lies below 0.3i THz.
The zero-point energy is 177.7 meV/atom. The vibrational free energy is 158.9 meV/atom at 300 K and 32.2 at 900 K, with entropies of 1.40 and 3.36 k per atom.

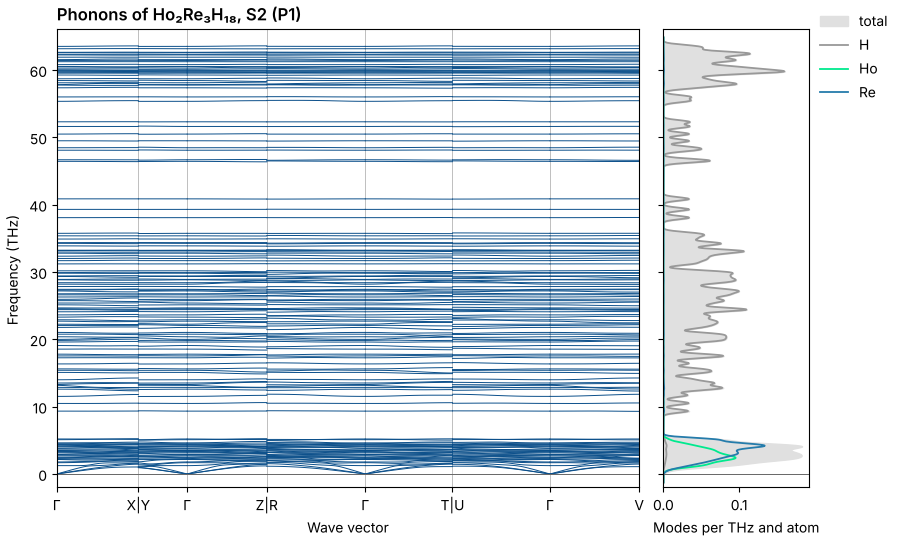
The phonon dispersion of S2, at +4.1 meV/atom, and its density of states by element, from finite displacements in a supercell of 1472 atoms in the learned potential, with no splitting of longitudinal and transverse optical modes at Γ. No branch is imaginary. The top tenth of the frequency range, which ends near 63.6 THz, is 100% H by kinetic energy, and the lowest 15% of the modes are 49% Re and 49% Ho.

## S3, at +4.3 meV/atom

Harmonic phonons, in a supercell of 92 atoms: the mean frequency is 28.17 THz and the highest 64.74 THz.
At the few wave vectors tested for instability, no mode lies below 0.3i THz.
The zero-point energy is 174.7 meV/atom. The vibrational free energy is 155.5 meV/atom at 300 K and 25.2 at 900 K, with entropies of 1.45 and 3.44 k per atom.

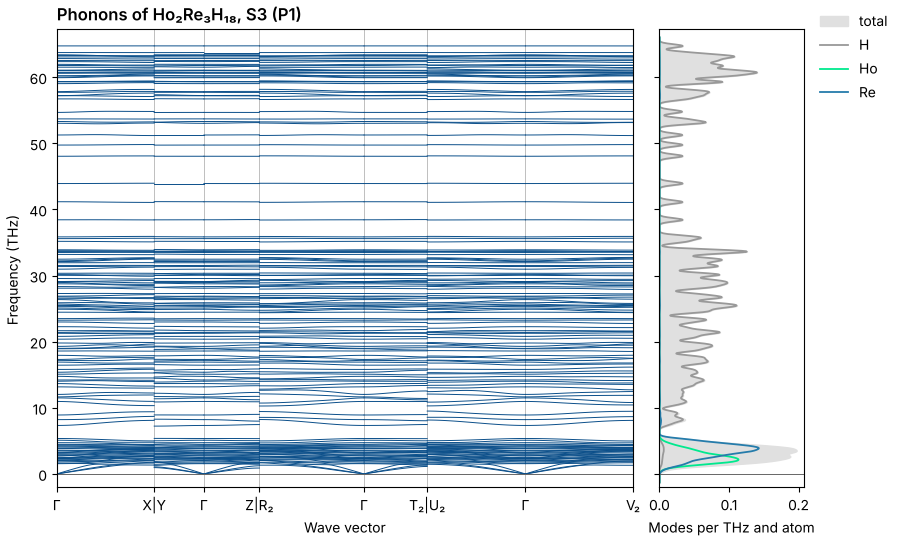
The phonon dispersion of S3, at +4.3 meV/atom, and its density of states by element, from finite displacements in a supercell of 736 atoms in the learned potential, with no splitting of longitudinal and transverse optical modes at Γ. No branch is imaginary. The top tenth of the frequency range, which ends near 64.8 THz, is 100% H by kinetic energy, and the lowest 15% of the modes are 51% Ho and 47% Re.
